# Work function: Y12ZnSn4, polymorph F2

The slabs' levels are VASP's, in r²SCAN+rVV10.

Y12ZnSn4 is treated as an alloy, with no charges.

## Set-up

The slabs are cut from F2-3, the ordering of polymorph F2 that stands for the most weight at 300 K, 49%. The slabs are those of the surface energies, with the same indices.

As it is calculated here, without spin or U, the crystal is a metal, so it has a work function and no band edges. That is the energy from the Fermi level to the vacuum just outside a face.

## The (2 0 −1) face

The slab has 68 atoms in 2 repeats of the crystal, and as cut is 19.0 Å thick. No thicker one was run in DFT.

This is VASP's electrostatic energy of an electron, averaged over planes, on the slab's own zero. Each pair is a height above the slab's middle in Å and the energy in eV.

```
−16.63 4.312; −16.13 4.312; −15.63 4.312; −15.13 4.312; −14.63 4.312; −14.13 4.311; −13.63 4.309; −13.13 4.303; −12.63 4.286; −12.13 4.237; −11.63 4.101; −11.13 3.727; −10.63 2.702; −10.13 0.353; −9.63 −3.676; −9.13 −6.561; −8.63 −4.296; −8.13 −0.792; −7.63 −1.116; −7.13 −2.930; −6.63 −4.266; −6.13 −3.645; −5.63 −0.800; −5.13 0.525; −4.63 −2.012; −4.13 −4.977; −3.63 −4.947; −3.13 −1.976; −2.63 −0.264; −2.13 −2.237; −1.63 −3.982; −1.13 −3.490; −0.63 −1.924; −0.13 −0.557; 0.37 −2.009; 0.87 −5.977; 1.37 −6.245; 1.87 −2.355; 2.37 −0.570; 2.87 −1.823; 3.37 −3.492; 3.87 −4.441; 4.37 −2.945; 4.87 −0.175; 5.37 −0.665; 5.87 −3.689; 6.37 −4.894; 6.87 −3.192; 7.37 −0.570; 7.87 −0.901; 8.37 −4.152; 8.87 −5.237; 9.37 −3.331; 9.87 −0.504; 10.37 2.049; 10.87 3.293; 11.37 3.823; 11.87 4.042; 12.37 4.129; 12.87 4.163; 13.37 4.176; 13.87 4.182; 14.37 4.184; 14.87 4.184; 15.37 4.185; 15.87 4.185; 16.37 4.185; 16.87 4.185
```

The vacuum level, read 1.5 Å from the cell's edge, is 4.312 eV below the slab and 4.185 above it. It changes by 0.001 eV over the next 0.7 Å inward.

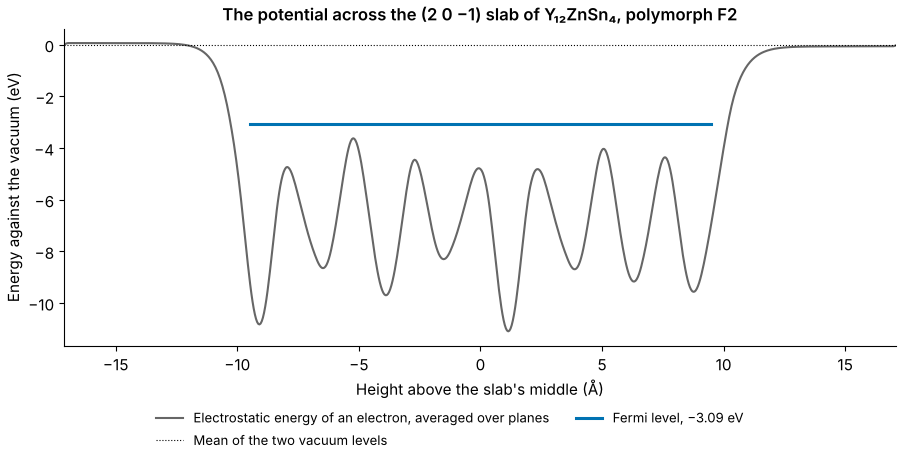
The potential across the (2 0 −1) slab in r²SCAN+rVV10, with its Fermi level.

```
 E-fermi :   1.1606     XC(G=0):  -6.9206     alpha+bet : -6.1044
```

The slab's Fermi level is 1.161 eV, so its work function is 3.15 and 3.02 eV below and above.

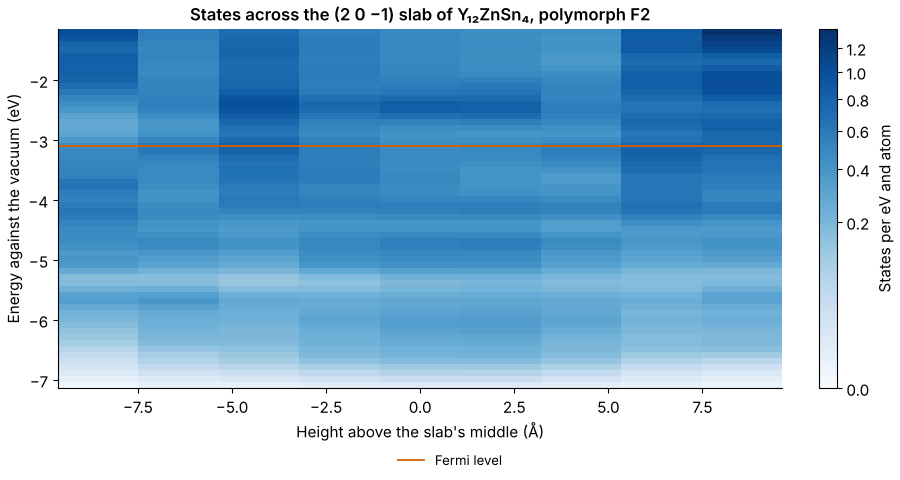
The density of states in slices across the (2 0 −1) slab in r²SCAN+rVV10, counting only what lies within the atoms' spheres, with each atom shared between its two nearest slices. It comes from a 4×3×1 mesh with each level broadened by a Gaussian of 0.1 eV, so edges are blurred and a wide band can show false dips. The colour scale is stretched at its low end, so that faint states show.

## The (111) face

The slab has 68 atoms in 2 repeats of the crystal, and as cut is 10.4 Å thick. No thicker one was run in DFT.

This is VASP's electrostatic energy of an electron, averaged over planes, on the slab's own zero. Each pair is a height above the slab's middle in Å and the energy in eV.

```
−12.34 3.163; −11.84 3.163; −11.34 3.163; −10.84 3.163; −10.34 3.163; −9.84 3.163; −9.34 3.162; −8.84 3.159; −8.34 3.150; −7.84 3.123; −7.34 3.045; −6.84 2.825; −6.34 2.226; −5.84 0.666; −5.34 −2.027; −4.84 −4.643; −4.34 −5.713; −3.84 −4.725; −3.34 −3.114; −2.84 −3.081; −2.34 −4.368; −1.84 −5.471; −1.34 −5.138; −0.84 −3.589; −0.34 −2.637; 0.16 −3.665; 0.66 −5.133; 1.16 −5.316; 1.66 −4.197; 2.16 −3.037; 2.66 −3.414; 3.16 −4.934; 3.66 −5.679; 4.16 −4.893; 4.66 −2.550; 5.16 0.177; 5.66 1.964; 6.16 2.724; 6.66 3.011; 7.16 3.115; 7.66 3.152; 8.16 3.165; 8.66 3.169; 9.16 3.170; 9.66 3.171; 10.16 3.171; 10.66 3.171; 11.16 3.171; 11.66 3.171; 12.16 3.171
```

The vacuum level, read 1.5 Å from the cell's edge, is 3.163 eV below the slab and 3.171 above it. It changes by 0.000 eV over the next 0.7 Å inward.

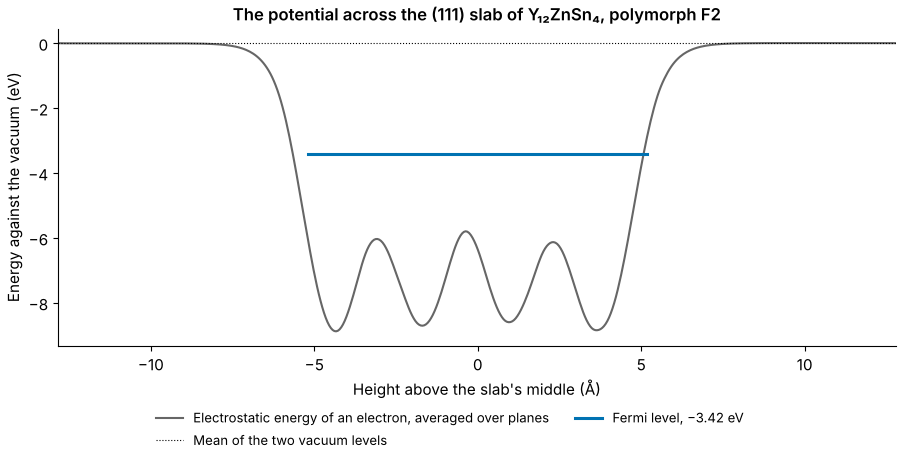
The potential across the (111) slab in r²SCAN+rVV10, with its Fermi level.

At each point of the relaxation the driver returned the mean vacuum level and the Fermi level, in eV.

| Point | Vacuum | Fermi level | Difference |
| --- | --- | --- | --- |
| 1 | 3.162 | −0.243 | 3.405 |
| 2 | 3.167 | −0.257 | 3.424 |

```
 E-fermi :  -0.2575     XC(G=0):  -5.1078     alpha+bet : -4.2102
```

The slab's Fermi level is −0.257 eV, so its work function is 3.42 and 3.43 eV below and above.

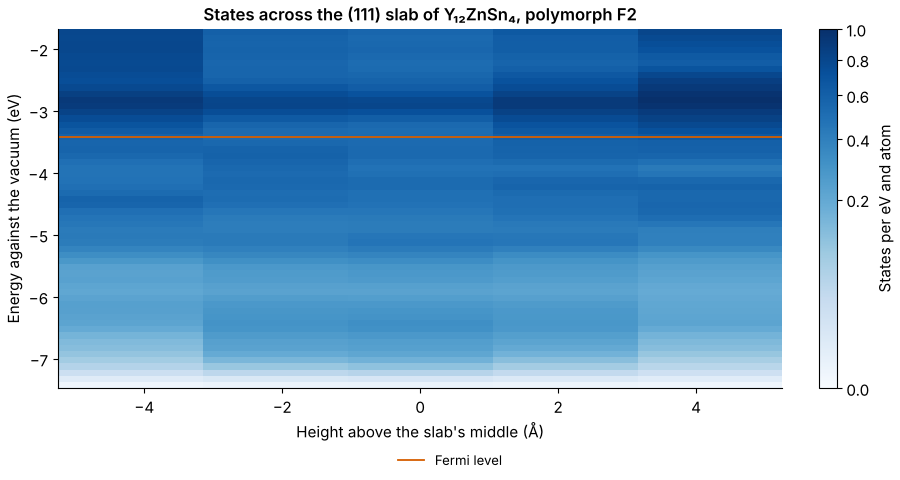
The density of states in slices across the (111) slab in r²SCAN+rVV10, counting only what lies within the atoms' spheres, with each atom shared between its two nearest slices. It comes from a 3×2×1 mesh with each level broadened by a Gaussian of 0.1 eV, so edges are blurred and a wide band can show false dips. The colour scale is stretched at its low end, so that faint states show.

## The (3 1 −2) face

The slab has 68 atoms in 2 repeats of the crystal, and as cut is 9.9 Å thick. No thicker one was run in DFT.

This is VASP's electrostatic energy of an electron, averaged over planes, on the slab's own zero. Each pair is a height above the slab's middle in Å and the energy in eV.

```
−12.09 3.299; −11.59 3.299; −11.09 3.299; −10.59 3.299; −10.09 3.299; −9.59 3.298; −9.09 3.297; −8.59 3.294; −8.09 3.286; −7.59 3.259; −7.09 3.182; −6.59 2.960; −6.09 2.349; −5.59 0.730; −5.09 −2.283; −4.59 −5.115; −4.09 −5.873; −3.59 −4.593; −3.09 −3.192; −2.59 −3.178; −2.09 −4.250; −1.59 −5.004; −1.09 −4.637; −0.59 −3.352; −0.09 −2.738; 0.41 −3.884; 0.91 −5.244; 1.41 −5.216; 1.91 −4.053; 2.41 −2.967; 2.91 −3.389; 3.41 −4.880; 3.91 −5.548; 4.41 −4.481; 4.91 −1.984; 5.41 0.541; 5.91 2.031; 6.41 2.708; 6.91 2.968; 7.41 3.064; 7.91 3.098; 8.41 3.110; 8.91 3.114; 9.41 3.116; 9.91 3.116; 10.41 3.116; 10.91 3.116; 11.41 3.116; 11.91 3.116
```

The vacuum level, read 1.5 Å from the cell's edge, is 3.299 eV below the slab and 3.116 above it. It changes by 0.000 eV over the next 0.7 Å inward.

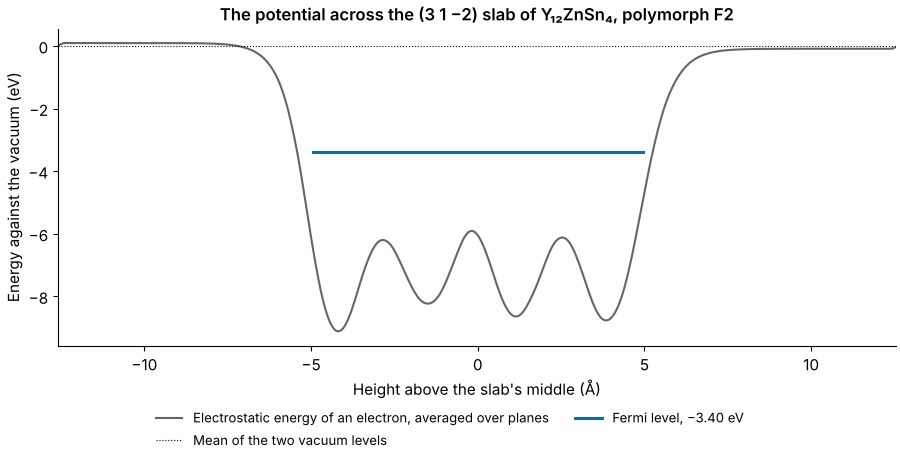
The potential across the (3 1 −2) slab in r²SCAN+rVV10, with its Fermi level.

At each point of the relaxation the driver returned the mean vacuum level and the Fermi level, in eV.

| Point | Vacuum | Fermi level | Difference |
| --- | --- | --- | --- |
| 1 | 3.204 | −0.185 | 3.389 |
| 2 | 3.207 | −0.195 | 3.402 |

```
 E-fermi :  -0.1947     XC(G=0):  -5.2115     alpha+bet : -4.2835
```

The slab's Fermi level is −0.195 eV, so its work function is 3.49 and 3.31 eV below and above.

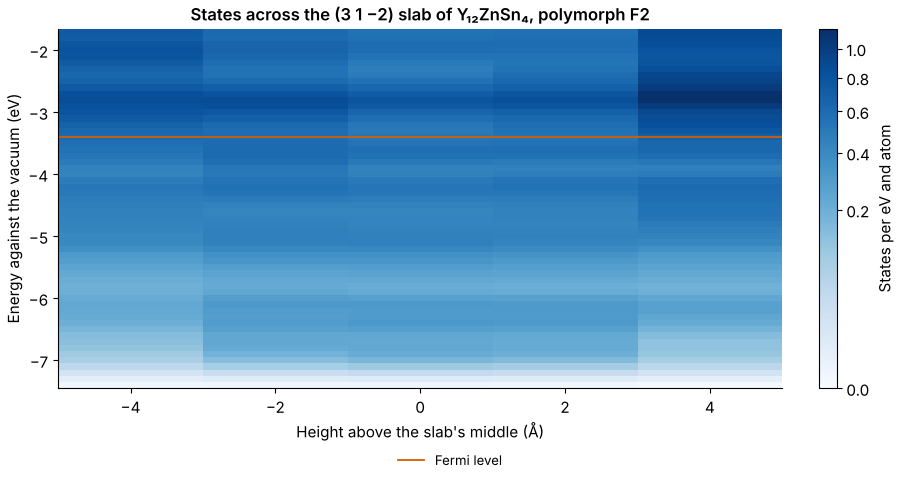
The density of states in slices across the (3 1 −2) slab in r²SCAN+rVV10, counting only what lies within the atoms' spheres, with each atom shared between its two nearest slices. It comes from a 3×2×1 mesh with each level broadened by a Gaussian of 0.1 eV, so edges are blurred and a wide band can show false dips. The colour scale is stretched at its low end, so that faint states show.

## The (001) face of F2-1

The slab has 68 atoms in 2 repeats of the crystal, and as cut is 19.1 Å thick. No thicker one was run in DFT.

This is VASP's electrostatic energy of an electron, averaged over planes, on the slab's own zero. Each pair is a height above the slab's middle in Å and the energy in eV.

```
−16.68 4.334; −16.18 4.334; −15.68 4.334; −15.18 4.333; −14.68 4.332; −14.18 4.331; −13.68 4.328; −13.18 4.321; −12.68 4.303; −12.18 4.251; −11.68 4.107; −11.18 3.710; −10.68 2.628; −10.18 0.200; −9.68 −3.914; −9.18 −6.594; −8.68 −4.084; −8.18 −0.699; −7.68 −1.202; −7.18 −3.002; −6.68 −4.134; −6.18 −3.442; −5.68 −0.881; −5.18 −0.222; −4.68 −2.798; −4.18 −4.784; −3.68 −4.034; −3.18 −1.446; −2.68 −0.163; −2.18 −2.171; −1.68 −3.955; −1.18 −3.584; −0.68 −2.115; −0.18 −0.641; 0.32 −1.753; 0.82 −5.743; 1.32 −6.497; 1.82 −2.711; 2.32 −0.551; 2.82 −1.702; 3.32 −3.433; 3.82 −4.394; 4.32 −3.174; 4.82 −0.478; 5.32 −0.609; 5.82 −3.447; 6.32 −4.785; 6.82 −3.336; 7.32 −0.785; 7.82 −0.814; 8.32 −4.006; 8.82 −5.287; 9.32 −3.574; 9.82 −0.839; 10.32 1.817; 10.82 3.209; 11.32 3.801; 11.82 4.048; 12.32 4.147; 12.82 4.187; 13.32 4.203; 13.82 4.210; 14.32 4.213; 14.82 4.215; 15.32 4.216; 15.82 4.216; 16.32 4.217; 16.82 4.217
```

The vacuum level, read 1.5 Å from the cell's edge, is 4.334 eV below the slab and 4.216 above it. It changes by 0.001 eV over the next 0.7 Å inward.

```
 E-fermi :   1.1673     XC(G=0):  -6.9608     alpha+bet : -6.1152
```

The slab's Fermi level is 1.167 eV, so its work function is 3.17 and 3.05 eV below and above.

## Result and limits

In r²SCAN+rVV10 the work function is 3.15 and 3.02 eV on the two sides of (2 0 −1), 3.42 and 3.43 eV on the two sides of (111) and 3.49 and 3.31 eV on the two sides of (3 1 −2). The faces are clean and in vacuum. Water, adsorbates or another termination add dipoles, which would move these levels. Spin–orbit coupling is left out. (2 0 −1) is at PET-MAD's geometry, and has no error bar.
